# Carrier masses and polarons: CrGaS3O12, polymorph F1

The bands are VASP's, in r²SCAN, with a Hubbard U where the polymorph has one.

The nominal charges in CrGaS3O12 are Cr +3, Ga +3, S +6 and O -2.

## Carrier masses and polarons of CrGaS3O12 (F1)

The values are those of one ordering, F1-1, which stands for 51% of the polymorph at 300 K. The other orderings are left out, and so is the scattering by disorder.

### The bands

The cell, in Å, is the one relaxed in r²SCAN+rVV10, with 34 atoms. Tensors below are in its Cartesian frame, directions in square brackets are the nearest short multiples of its vectors, within 8°, and k-points are fractions of its reciprocal vectors.

```
   -8.0516     0.0000     0.0000
    4.0258    -6.9729     0.0000
    4.0258     2.3243     7.3156
```

The density was found in r²SCAN+U without spin–orbit coupling, in VASP, with plane waves to 500 eV on a 5×5×5 mesh. rVV10, which serves the forces, is left out. U − J is 2.3 eV on Cr d, as fixed by matching HSE06's moment in this compound. The moments were started opposed, as in the lowest of the calculated orders that fit this cell, and the cell ended with 0.0 μB. That state is kept at every temperature.

VASP printed these iterations, with the energy, its change and the residuals:

```
       N       E                     dE             d eps       ncg     rms          rms(c)
DAV:   1     0.406465837958E+04    0.40647E+04   -0.10894E+05 14952   0.176E+03
DAV:   2     0.288309113902E+03   -0.37763E+04   -0.35893E+04 18360   0.844E+02
DAV:   3    -0.368970203604E+03   -0.65728E+03   -0.63337E+03 24162   0.374E+02
DAV:   4    -0.413836394435E+03   -0.44866E+02   -0.43981E+02 25818   0.121E+02
DAV:   5    -0.415675826861E+03   -0.18394E+01   -0.16664E+01 21264   0.224E+01
DAV:   6    -0.416116484728E+03   -0.44066E+00   -0.41957E+00 26286   0.104E+01    0.491E+01
DAV:   7    -0.306766627760E+03    0.10935E+03   -0.56351E+01 25422   0.641E+01    0.280E+01
DAV:   8    -0.302897319460E+03    0.38693E+01   -0.20183E+01 25674   0.277E+01    0.185E+01
DAV:   9    -0.302481781141E+03    0.41554E+00   -0.98949E+00 26313   0.192E+01    0.109E+01
DAV:  10    -0.303215555660E+03   -0.73377E+00   -0.14301E+00 24927   0.129E+01    0.391E+00
DAV:  11    -0.303334081449E+03   -0.11853E+00   -0.19668E-01 26127   0.302E+00    0.146E+00
DAV:  12    -0.303333377083E+03    0.70437E-03   -0.10370E-01 24972   0.516E+00    0.738E-01
DAV:  13    -0.303336078594E+03   -0.27015E-02   -0.17569E-02 25155   0.826E-01    0.475E-01
DAV:  14    -0.303336929576E+03   -0.85098E-03   -0.35536E-03 26343   0.874E-01    0.405E-01
DAV:  15    -0.303337026679E+03   -0.97103E-04   -0.12586E-03 25131   0.236E-01    0.203E-01
DAV:  16    -0.303336944587E+03    0.82092E-04   -0.22366E-04 16131   0.144E-01    0.139E-01
DAV:  17    -0.303336763157E+03    0.18143E-03   -0.15949E-04 13728   0.111E-01    0.376E-02
DAV:  18    -0.303336743697E+03    0.19460E-04   -0.63431E-05 11502   0.100E-01    0.345E-02
DAV:  19    -0.303336741225E+03    0.24719E-05   -0.33963E-05 11397   0.834E-02
   1 F= -.30333674E+03 E0= -.30333674E+03  d E =-.121511E-15  mag=     0.0000
```

Transport needs the bands' slopes within a few kT of each edge, which a uniform mesh smooths over where a valley is narrow. So the levels were found on a 12×12×12 mesh. No band bends sharply enough near an edge to need a finer spacing there. The mesh has 294 distinct k-points. 36 valence and 10 conduction levels come within 1.2 eV of the edges, and BoltzTraP2 fitted each by a Fourier series that reaches 162 Å in real space. The density, the levels and the fit took 3930 s on 60 CPUs (Intel Xeon).

These are the levels in eV that VASP returned at the 160 k-points that come nearest to either edge, with the nearest first. V1 is the highest valence level and C1 the lowest conduction level.

| k | V3 | V2 | V1 | C1 | C2 | C3 |
| --- | --- | --- | --- | --- | --- | --- |
| (0, 0.5, 0.5) | 1.7244 | 1.8422 | 1.8425 | 6.1852 | 6.1855 | 6.2811 |
| (0.25, 0.333, 0.333) | 1.7072 | 1.8449 | 1.8452 | 6.2045 | 6.2048 | 6.2711 |
| (0.25, 0.333, 0.417) | 1.7076 | 1.8450 | 1.8452 | 6.2054 | 6.2057 | 6.2732 |
| (0.25, 0.417, −0.417) | 1.7153 | 1.8448 | 1.8451 | 6.2133 | 6.2136 | 6.2662 |
| (0.25, 0.417, 0.5) | 1.7122 | 1.8447 | 1.8450 | 6.2079 | 6.2082 | 6.2682 |
| (0.25, 0.333, 0.25) | 1.7092 | 1.8444 | 1.8447 | 6.2078 | 6.2081 | 6.2682 |
| (0.25, 0.333, 0.5) | 1.7117 | 1.8444 | 1.8447 | 6.2107 | 6.2110 | 6.2727 |
| (0.333, 0.333, 0.083) | 1.7105 | 1.8444 | 1.8447 | 6.2157 | 6.2161 | 6.2695 |
| (0.25, 0.417, −0.333) | 1.7175 | 1.8443 | 1.8446 | 6.2176 | 6.2179 | 6.2672 |
| (0.333, 0.333, 0) | 1.7112 | 1.8443 | 1.8446 | 6.2158 | 6.2161 | 6.2694 |
| (0.333, 0.333, 0.167) | 1.7103 | 1.8443 | 1.8446 | 6.2157 | 6.2160 | 6.2694 |
| (0.333, 0.333, 0.25) | 1.7111 | 1.8443 | 1.8446 | 6.2158 | 6.2161 | 6.2694 |
| (0.25, 0.417, 0.417) | 1.7107 | 1.8442 | 1.8445 | 6.2042 | 6.2045 | 6.2712 |
| (0.167, 0.417, 0.417) | 1.7148 | 1.8438 | 1.8441 | 6.1936 | 6.1939 | 6.2769 |
| (0.167, 0.417, 0.5) | 1.7178 | 1.8439 | 1.8441 | 6.1980 | 6.1983 | 6.2751 |
| (0.25, 0.25, 0.333) | 1.7094 | 1.8438 | 1.8441 | 6.2090 | 6.2093 | 6.2660 |
| (0.25, 0.417, −0.25) | 1.7173 | 1.8437 | 1.8440 | 6.2207 | 6.2210 | 6.2703 |
| (0.167, 0.333, 0.417) | 1.7117 | 1.8435 | 1.8438 | 6.1976 | 6.1979 | 6.2747 |
| (0.25, 0.333, 0.167) | 1.7119 | 1.8435 | 1.8438 | 6.2127 | 6.2130 | 6.2663 |
| (0.25, 0.333, −0.417) | 1.7187 | 1.8435 | 1.8438 | 6.2193 | 6.2196 | 6.2701 |
| (0.25, 0.417, 0.333) | 1.7120 | 1.8435 | 1.8438 | 6.2046 | 6.2049 | 6.2732 |
| (0.25, 0.25, 0.417) | 1.7080 | 1.8435 | 1.8437 | 6.2113 | 6.2117 | 6.2708 |
| (0.167, 0.417, −0.417) | 1.7246 | 1.8433 | 1.8436 | 6.2094 | 6.2097 | 6.2703 |
| (0.167, 0.417, 0.333) | 1.7160 | 1.8431 | 1.8434 | 6.1976 | 6.1979 | 6.2750 |
| (0.167, 0.5, −0.417) | 1.7213 | 1.8431 | 1.8434 | 6.2110 | 6.2113 | 6.2639 |
| (0.25, 0.25, 0.25) | 1.7117 | 1.8431 | 1.8434 | 6.2081 | 6.2084 | 6.2638 |
| (0.167, 0.333, 0.333) | 1.7128 | 1.8430 | 1.8433 | 6.2013 | 6.2016 | 6.2692 |
| (0.167, 0.333, 0.5) | 1.7156 | 1.8428 | 1.8431 | 6.2013 | 6.2016 | 6.2776 |
| (0.25, 0.417, −0.167) | 1.7166 | 1.8429 | 1.8431 | 6.2241 | 6.2244 | 6.2721 |
| (0.167, 0.5, 0.5) | 1.7180 | 1.8427 | 1.8430 | 6.2011 | 6.2014 | 6.2694 |
| (0.25, 0.417, 0.25) | 1.7153 | 1.8427 | 1.8430 | 6.2097 | 6.2101 | 6.2728 |
| (0.083, 0.417, 0.417) | 1.7208 | 1.8425 | 1.8428 | 6.1901 | 6.1904 | 6.2776 |
| (0.083, 0.417, 0.5) | 1.7220 | 1.8425 | 1.8428 | 6.1896 | 6.1899 | 6.2801 |
| (0.167, 0.5, −0.333) | 1.7254 | 1.8425 | 1.8428 | 6.2216 | 6.2219 | 6.2622 |
| (0.25, 0.333, 0.083) | 1.7154 | 1.8425 | 1.8428 | 6.2169 | 6.2172 | 6.2675 |
| (0.25, 0.333, −0.333) | 1.7256 | 1.8424 | 1.8427 | 6.2275 | 6.2278 | 6.2671 |
| (0.083, 0.5, 0.5) | 1.7227 | 1.8423 | 1.8426 | 6.1899 | 6.1902 | 6.2777 |
| (0.083, 0.5, −0.417) | 1.7273 | 1.8421 | 1.8424 | 6.2007 | 6.2010 | 6.2715 |
| (0.167, 0.417, −0.333) | 1.7328 | 1.8421 | 1.8424 | 6.2237 | 6.2240 | 6.2650 |
| (0.25, 0.25, 0.5) | 1.7103 | 1.8421 | 1.8424 | 6.2173 | 6.2176 | 6.2747 |
| (0.25, 0.417, 0.167) | 1.7190 | 1.8420 | 1.8423 | 6.2183 | 6.2187 | 6.2702 |
| (0.25, 0.417, −0.083) | 1.7180 | 1.8420 | 1.8423 | 6.2281 | 6.2284 | 6.2706 |
| (0.167, 0.417, 0.25) | 1.7200 | 1.8420 | 1.8422 | 6.2086 | 6.2089 | 6.2703 |
| (0.25, 0.25, 0.167) | 1.7156 | 1.8418 | 1.8421 | 6.2080 | 6.2083 | 6.2663 |
| (0, 0.5, 0.417) | 1.7269 | 1.8417 | 1.8420 | 6.1907 | 6.1910 | 6.2788 |
| (0.083, 0.5, 0.417) | 1.7230 | 1.8417 | 1.8420 | 6.1891 | 6.1894 | 6.2802 |
| (0.167, 0.333, 0.25) | 1.7183 | 1.8417 | 1.8420 | 6.2105 | 6.2108 | 6.2639 |
| (0.167, 0.5, 0.417) | 1.7184 | 1.8417 | 1.8420 | 6.1967 | 6.1970 | 6.2749 |
| (0.25, 0.333, 0) | 1.7197 | 1.8416 | 1.8419 | 6.2200 | 6.2203 | 6.2704 |
| (0.25, 0.333, −0.25) | 1.7292 | 1.8416 | 1.8419 | 6.2303 | 6.2306 | 6.2675 |
| (0.083, 0.417, 0.333) | 1.7245 | 1.8415 | 1.8418 | 6.2004 | 6.2007 | 6.2714 |
| (0.083, 0.417, −0.417) | 1.7279 | 1.8415 | 1.8418 | 6.1991 | 6.1994 | 6.2781 |
| (0.25, 0.417, 0.083) | 1.7211 | 1.8415 | 1.8418 | 6.2269 | 6.2272 | 6.2672 |
| (0.25, 0.417, 0) | 1.7205 | 1.8415 | 1.8417 | 6.2303 | 6.2306 | 6.2676 |
| (0.167, 0.5, −0.25) | 1.7272 | 1.8413 | 1.8416 | 6.2282 | 6.2284 | 6.2669 |
| (0.167, 0.333, −0.417) | 1.7237 | 1.8412 | 1.8415 | 6.2124 | 6.2127 | 6.2765 |
| (0.25, 0.333, −0.167) | 1.7283 | 1.8412 | 1.8415 | 6.2275 | 6.2278 | 6.2707 |
| (0.25, 0.333, −0.083) | 1.7243 | 1.8412 | 1.8415 | 6.2234 | 6.2237 | 6.2722 |
| (0.083, 0.5, −0.333) | 1.7354 | 1.8410 | 1.8413 | 6.2182 | 6.2185 | 6.2637 |
| (0, 0.417, 0.5) | 1.7239 | 1.8407 | 1.8410 | 6.1893 | 6.1896 | 6.2790 |
| (0, 0.417, 0.417) | 1.7253 | 1.8408 | 1.8411 | 6.1963 | 6.1966 | 6.2724 |
| (0.167, 0.417, −0.25) | 1.7390 | 1.8407 | 1.8410 | 6.2339 | 6.2342 | 6.2643 |
| (0.167, 0.417, 0.167) | 1.7248 | 1.8406 | 1.8409 | 6.2229 | 6.2232 | 6.2652 |
| (0, 0.5, 0.333) | 1.7335 | 1.8405 | 1.8408 | 6.2061 | 6.2064 | 6.2724 |
| (0.083, 0.5, 0.333) | 1.7272 | 1.8404 | 1.8407 | 6.1984 | 6.1987 | 6.2782 |
| (0.167, 0.5, 0.333) | 1.7221 | 1.8404 | 1.8407 | 6.2000 | 6.2004 | 6.2777 |
| (0.25, 0.25, −0.417) | 1.7176 | 1.8403 | 1.8406 | 6.2269 | 6.2272 | 6.2749 |
| (0.083, 0.333, 0.417) | 1.7188 | 1.8401 | 1.8404 | 6.1985 | 6.1988 | 6.2717 |
| (0.167, 0.25, 0.417) | 1.7098 | 1.8399 | 1.8402 | 6.2073 | 6.2076 | 6.2689 |
| (0.25, 0.25, 0.083) | 1.7215 | 1.8399 | 1.8402 | 6.2099 | 6.2102 | 6.2711 |
| (0.083, 0.417, 0.25) | 1.7320 | 1.8398 | 1.8401 | 6.2178 | 6.2181 | 6.2638 |
| (0.083, 0.417, −0.333) | 1.7368 | 1.8398 | 1.8401 | 6.2163 | 6.2166 | 6.2722 |
| (0.167, 0.5, −0.167) | 1.7267 | 1.8398 | 1.8401 | 6.2328 | 6.2331 | 6.2731 |
| (0.083, −0.417, −0.417) | 1.7244 | 1.8397 | 1.8400 | 6.2087 | 6.2090 | 6.2636 |
| (0.167, −0.417, −0.417) | 1.7148 | 1.8397 | 1.8400 | 6.2154 | 6.2157 | 6.2601 |
| (0, 0.417, 0.333) | 1.7319 | 1.8397 | 1.8399 | 6.2122 | 6.2125 | 6.2636 |
| (0, 0.417, −0.417) | 1.7275 | 1.8396 | 1.8399 | 6.1930 | 6.1933 | 6.2818 |
| (0.083, 0.333, 0.5) | 1.7204 | 1.8396 | 1.8399 | 6.1967 | 6.1970 | 6.2784 |
| (0.167, 0.333, 0.167) | 1.7260 | 1.8397 | 1.8399 | 6.2204 | 6.2207 | 6.2626 |
| (0.167, 0.417, 0.083) | 1.7294 | 1.8395 | 1.8398 | 6.2333 | 6.2336 | 6.2645 |
| (0.167, 0.417, −0.167) | 1.7406 | 1.8395 | 1.8398 | 6.2355 | 6.2358 | 6.2699 |
| (0.083, −0.417, 0.5) | 1.7225 | 1.8394 | 1.8397 | 6.1980 | 6.1983 | 6.2719 |
| (0.167, 0.25, 0.333) | 1.7130 | 1.8394 | 1.8397 | 6.2096 | 6.2099 | 6.2624 |
| (0.083, 0.333, 0.333) | 1.7230 | 1.8391 | 1.8394 | 6.2086 | 6.2089 | 6.2635 |
| (0.083, 0.5, −0.25) | 1.7437 | 1.8391 | 1.8394 | 6.2363 | 6.2366 | 6.2585 |
| (0.167, 0.333, −0.333) | 1.7338 | 1.8391 | 1.8394 | 6.2280 | 6.2283 | 6.2716 |
| (0.167, −0.417, −0.333) | 1.7136 | 1.8391 | 1.8394 | 6.2212 | 6.2215 | 6.2645 |
| (0.167, −0.417, 0.5) | 1.7170 | 1.8390 | 1.8393 | 6.2092 | 6.2095 | 6.2627 |
| (0.167, 0.417, −0.083) | 1.7382 | 1.8389 | 1.8392 | 6.2349 | 6.2352 | 6.2731 |
| (0.083, 0.5, 0.25) | 1.7329 | 1.8388 | 1.8391 | 6.2157 | 6.2160 | 6.2723 |
| (0.083, −0.417, −0.333) | 1.7299 | 1.8388 | 1.8391 | 6.2244 | 6.2247 | 6.2572 |
| (0.167, 0.25, 0.5) | 1.7127 | 1.8388 | 1.8391 | 6.2106 | 6.2109 | 6.2758 |
| (0.167, 0.417, 0) | 1.7338 | 1.8388 | 1.8391 | 6.2353 | 6.2356 | 6.2700 |
| (0.167, 0.5, 0.25) | 1.7272 | 1.8388 | 1.8391 | 6.2109 | 6.2112 | 6.2765 |
| (0, 0.5, 0.25) | 1.7424 | 1.8384 | 1.8387 | 6.2276 | 6.2279 | 6.2639 |
| (0.25, 0.25, −0.333) | 1.7271 | 1.8384 | 1.8387 | 6.2379 | 6.2382 | 6.2708 |
| (0.167, 0.5, −0.083) | 1.7264 | 1.8383 | 1.8386 | 6.2384 | 6.2387 | 6.2741 |
| (0.25, 0.25, 0) | 1.7287 | 1.8382 | 1.8385 | 6.2155 | 6.2158 | 6.2749 |
| (0.083, −0.417, 0.417) | 1.7251 | 1.8380 | 1.8383 | 6.1958 | 6.1961 | 6.2786 |
| (0, 0.417, −0.333) | 1.7341 | 1.8379 | 1.8382 | 6.2067 | 6.2070 | 6.2798 |
| (0.083, 0.333, −0.417) | 1.7266 | 1.8379 | 1.8382 | 6.2045 | 6.2048 | 6.2815 |
| (0.167, 0.25, 0.25) | 1.7205 | 1.8376 | 1.8379 | 6.2145 | 6.2148 | 6.2606 |
| (0.167, 0.5, 0.167) | 1.7309 | 1.8376 | 1.8379 | 6.2268 | 6.2272 | 6.2717 |
| (0.083, 0.417, 0.167) | 1.7407 | 1.8375 | 1.8378 | 6.2354 | 6.2358 | 6.2590 |
| (0.083, 0.417, −0.25) | 1.7463 | 1.8375 | 1.8378 | 6.2368 | 6.2371 | 6.2645 |
| (0, 0.417, 0.25) | 1.7413 | 1.8374 | 1.8377 | 6.2329 | 6.2332 | 6.2556 |
| (0.167, 0.333, 0.083) | 1.7346 | 1.8374 | 1.8377 | 6.2267 | 6.2270 | 6.2674 |
| (0.167, −0.417, −0.25) | 1.7126 | 1.8374 | 1.8377 | 6.2272 | 6.2275 | 6.2723 |
| (0.083, 0.5, −0.167) | 1.7488 | 1.8372 | 1.8375 | 6.2424 | 6.2427 | 6.2651 |
| (0.167, 0.5, 0) | 1.7287 | 1.8372 | 1.8375 | 6.2445 | 6.2448 | 6.2688 |
| (0.083, 0.5, 0.167) | 1.7385 | 1.8372 | 1.8374 | 6.2363 | 6.2366 | 6.2647 |
| (0.167, −0.417, 0.417) | 1.7220 | 1.8371 | 1.8374 | 6.2060 | 6.2063 | 6.2695 |
| (0.083, −0.417, −0.25) | 1.7350 | 1.8370 | 1.8373 | 6.2365 | 6.2368 | 6.2592 |
| (0.167, 0.333, −0.25) | 1.7430 | 1.8370 | 1.8373 | 6.2422 | 6.2425 | 6.2662 |
| (0.167, 0.5, 0.083) | 1.7313 | 1.8370 | 1.8373 | 6.2417 | 6.2421 | 6.2663 |
| (0.25, 0.25, −0.25) | 1.7348 | 1.8369 | 1.8372 | 6.2436 | 6.2439 | 6.2672 |
| (0.25, 0.25, −0.083) | 1.7350 | 1.8369 | 1.8372 | 6.2252 | 6.2255 | 6.2750 |
| (0.083, 0.333, 0.25) | 1.7322 | 1.8367 | 1.8370 | 6.2236 | 6.2239 | 6.2577 |
| (0.167, 0.25, −0.417) | 1.7198 | 1.8365 | 1.8368 | 6.2204 | 6.2207 | 6.2796 |
| (0.25, 0.25, −0.167) | 1.7376 | 1.8364 | 1.8367 | 6.2367 | 6.2370 | 6.2710 |
| (0, 0.333, 0.417) | 1.7236 | 1.8361 | 1.8364 | 6.2085 | 6.2088 | 6.2644 |
| (0, 0.5, 0.167) | 1.7509 | 1.8361 | 1.8364 | 6.2483 | 6.2486 | 6.2569 |
| (0.083, −0.417, 0.333) | 1.7307 | 1.8360 | 1.8363 | 6.2034 | 6.2037 | 6.2815 |
| (0.083, 0.5, 0.083) | 1.7431 | 1.8359 | 1.8362 | 6.2487 | 6.2490 | 6.2634 |
| (0.083, 0.5, −0.083) | 1.7495 | 1.8359 | 1.8362 | 6.2425 | 6.2428 | 6.2736 |
| (0.167, 0.333, 0) | 1.7427 | 1.8358 | 1.8361 | 6.2313 | 6.2316 | 6.2733 |
| (0, 0.333, 0.5) | 1.7235 | 1.8357 | 1.8360 | 6.2007 | 6.2010 | 6.2736 |
| (0, 0.417, −0.25) | 1.7412 | 1.8357 | 1.8360 | 6.2271 | 6.2275 | 6.2734 |
| (0.167, 0.333, −0.167) | 1.7482 | 1.8355 | 1.8358 | 6.2438 | 6.2441 | 6.2689 |
| (0.083, 0.333, −0.333) | 1.7347 | 1.8354 | 1.8357 | 6.2201 | 6.2204 | 6.2797 |
| (0.083, 0.417, 0.083) | 1.7489 | 1.8355 | 1.8357 | 6.2417 | 6.2420 | 6.2654 |
| (0.083, 0.417, −0.167) | 1.7536 | 1.8355 | 1.8357 | 6.2486 | 6.2489 | 6.2634 |
| (0.083, 0.5, 0) | 1.7470 | 1.8354 | 1.8357 | 6.2453 | 6.2456 | 6.2724 |
| (0.167, 0.333, −0.083) | 1.7479 | 1.8351 | 1.8354 | 6.2372 | 6.2375 | 6.2742 |
| (0.167, −0.417, −0.167) | 1.7155 | 1.8351 | 1.8354 | 6.2358 | 6.2361 | 6.2776 |
| (0.083, −0.417, −0.167) | 1.7371 | 1.8349 | 1.8352 | 6.2407 | 6.2410 | 6.2699 |
| (0.167, 0.25, 0.167) | 1.7301 | 1.8348 | 1.8351 | 6.2192 | 6.2195 | 6.2653 |
| (0, 0.333, 0.333) | 1.7292 | 1.8347 | 1.8350 | 6.2235 | 6.2238 | 6.2558 |
| (0, 0.417, 0.167) | 1.7497 | 1.8347 | 1.8350 | 6.2454 | 6.2458 | 6.2581 |
| (0.167, −0.417, 0.333) | 1.7292 | 1.8346 | 1.8349 | 6.2086 | 6.2089 | 6.2762 |
| (0, 0.5, 0.083) | 1.7570 | 1.8343 | 1.8346 | 6.2476 | 6.2479 | 6.2683 |
| (0.083, 0.417, 0) | 1.7547 | 1.8342 | 1.8344 | 6.2421 | 6.2424 | 6.2737 |
| (0.083, 0.417, −0.083) | 1.7566 | 1.8342 | 1.8344 | 6.2450 | 6.2453 | 6.2724 |
| (0, 0.333, −0.417) | 1.7281 | 1.8340 | 1.8343 | 6.2027 | 6.2030 | 6.2807 |
| (0.083, −0.417, 0.25) | 1.7361 | 1.8339 | 1.8342 | 6.2191 | 6.2194 | 6.2797 |
| (0.083, 0.333, 0.167) | 1.7425 | 1.8337 | 1.8340 | 6.2347 | 6.2351 | 6.2602 |
| (0, 0.417, −0.167) | 1.7477 | 1.8336 | 1.8339 | 6.2491 | 6.2494 | 6.2648 |
| (0, 0.5, 0) | 1.7592 | 1.8336 | 1.8339 | 6.2455 | 6.2458 | 6.2744 |
| (0.167, 0.25, −0.333) | 1.7294 | 1.8337 | 1.8339 | 6.2349 | 6.2352 | 6.2785 |
| (0.083, 0.25, 0.417) | 1.7181 | 1.8335 | 1.8338 | 6.2122 | 6.2125 | 6.2641 |
| (0.083, −0.333, −0.417) | 1.7204 | 1.8332 | 1.8335 | 6.2209 | 6.2212 | 6.2570 |
| (0.083, −0.417, −0.083) | 1.7369 | 1.8331 | 1.8334 | 6.2457 | 6.2460 | 6.2766 |
| (0.083, 0.25, 0.5) | 1.7197 | 1.8328 | 1.8331 | 6.2099 | 6.2102 | 6.2731 |
| (0.083, 0.333, −0.25) | 1.7435 | 1.8328 | 1.8331 | 6.2399 | 6.2402 | 6.2736 |
| (0, 0.417, 0.083) | 1.7546 | 1.8327 | 1.8330 | 6.2453 | 6.2456 | 6.2715 |
| (0.083, −0.333, 0.5) | 1.7221 | 1.8327 | 1.8330 | 6.2116 | 6.2119 | 6.2645 |
| (0.167, −0.417, −0.083) | 1.7241 | 1.8326 | 1.8329 | 6.2467 | 6.2470 | 6.2766 |
| (0.083, −0.417, 0.167) | 1.7390 | 1.8324 | 1.8327 | 6.2392 | 6.2395 | 6.2736 |
| (0.167, 0.167, 0.417) | 1.7112 | 1.8324 | 1.8326 | 6.2204 | 6.2207 | 6.2614 |
| (0, 0.417, −0.083) | 1.7526 | 1.8322 | 1.8325 | 6.2549 | 6.2552 | 6.2676 |

BoltzTraP2 returned 1.8453 eV for the valence band's top and 6.1852 eV for the conduction band's bottom. Their difference is a gap of 4.340 eV, against 3.277 eV in the run that relaxed the cell, which had rVV10 and other settings, and no Hubbard term. The gap is left as it is, with no hybrid's correction.

A series can swing between its points, so 40 further k-points beside the edges were calculated and kept out of the fit:

| k | V1 calculated | V1 fitted | C1 calculated | C1 fitted |
| --- | --- | --- | --- | --- |
| (0.002, 0.408, 0.496) | 1.8407 | 1.8408 | 6.1901 | 6.1901 |
| (−0.013, 0.425, −0.491) | 1.8410 | 1.8410 | 6.1891 | 6.1890 |
| (−0.008, 0.441, 0.476) | 1.8418 | 1.8417 | 6.1887 | 6.1886 |
| (−0.034, 0.48, −0.481) | 1.8422 | 1.8422 | 6.1863 | 6.1863 |
| (0.002, 0.492, 0.413) | 1.8420 | 1.8420 | 6.1912 | 6.1912 |
| (−0.013, −0.491, 0.426) | 1.8421 | 1.8421 | 6.1904 | 6.1904 |
| (−0.008, −0.476, 0.393) | 1.8415 | 1.8415 | 6.1946 | 6.1946 |
| (−0.034, −0.436, 0.436) | 1.8416 | 1.8416 | 6.1913 | 6.1912 |
| (0.002, 0.492, 0.496) | 1.8425 | 1.8425 | 6.1853 | 6.1852 |
| (−0.013, −0.491, −0.491) | 1.8425 | 1.8425 | 6.1853 | 6.1853 |
| (−0.008, −0.476, 0.476) | 1.8423 | 1.8423 | 6.1860 | 6.1859 |
| (−0.034, −0.436, −0.481) | 1.8422 | 1.8423 | 6.1869 | 6.1870 |
| (0.086, 0.408, 0.496) | 1.8427 | 1.8427 | 6.1899 | 6.1899 |
| (0.07, 0.425, −0.491) | 1.8426 | 1.8426 | 6.1890 | 6.1890 |
| (0.075, 0.441, 0.476) | 1.8429 | 1.8430 | 6.1874 | 6.1875 |
| (0.049, 0.48, −0.481) | 1.8427 | 1.8426 | 6.1876 | 6.1875 |
| (0.086, 0.492, 0.413) | 1.8422 | 1.8422 | 6.1891 | 6.1891 |
| (0.07, −0.491, 0.426) | 1.8419 | 1.8419 | 6.1885 | 6.1885 |
| (0.075, −0.476, 0.393) | 1.8410 | 1.8409 | 6.1916 | 6.1915 |
| (0.049, −0.436, 0.436) | 1.8402 | 1.8402 | 6.1907 | 6.1907 |
| (0.252, 0.325, 0.246) | 1.8447 | 1.8447 | 6.2080 | 6.2080 |
| (0.237, 0.342, 0.259) | 1.8445 | 1.8445 | 6.2068 | 6.2068 |
| (0.242, 0.357, 0.226) | 1.8442 | 1.8442 | 6.2095 | 6.2095 |
| (0.216, 0.397, 0.269) | 1.8436 | 1.8436 | 6.2056 | 6.2055 |
| (0.252, 0.325, 0.33) | 1.8452 | 1.8452 | 6.2051 | 6.2050 |
| (0.237, 0.342, 0.343) | 1.8451 | 1.8451 | 6.2028 | 6.2028 |
| (0.242, 0.357, 0.31) | 1.8449 | 1.8449 | 6.2041 | 6.2040 |
| (0.216, 0.397, 0.352) | 1.8445 | 1.8444 | 6.1997 | 6.1997 |
| (0.252, 0.325, 0.413) | 1.8452 | 1.8452 | 6.2059 | 6.2060 |
| (0.237, 0.342, 0.426) | 1.8451 | 1.8451 | 6.2037 | 6.2037 |
| (0.242, 0.357, 0.393) | 1.8452 | 1.8452 | 6.2028 | 6.2029 |
| (0.216, 0.397, 0.436) | 1.8448 | 1.8448 | 6.2000 | 6.2000 |
| (0.252, 0.325, 0.496) | 1.8446 | 1.8446 | 6.2111 | 6.2111 |
| (0.237, 0.342, −0.491) | 1.8446 | 1.8446 | 6.2096 | 6.2097 |
| (0.242, 0.357, 0.476) | 1.8450 | 1.8450 | 6.2067 | 6.2067 |
| (0.216, 0.397, −0.481) | 1.8447 | 1.8447 | 6.2064 | 6.2064 |
| (0.252, 0.408, 0.496) | 1.8450 | 1.8450 | 6.2080 | 6.2080 |
| (0.237, 0.425, −0.491) | 1.8449 | 1.8449 | 6.2074 | 6.2074 |
| (0.242, 0.441, 0.476) | 1.8445 | 1.8445 | 6.2059 | 6.2059 |
| (0.216, 0.48, −0.481) | 1.8441 | 1.8440 | 6.2071 | 6.2071 |

Over all the bands, weighted by how near each level is to its edge, the root mean square miss is 0.1 meV. The series doesn't overshoot the calculated edges.

### Valleys and band edges

A valley is a minimum of a band's distance from the gap. Minima with a barrier of under 15 meV between them count as one valley, which is placed at a point of symmetry if it holds one, and its depth is that of its lowest point. These lie within 0.3 eV of their edge. Copies are those that symmetry makes, less any that are joined in that way, and more copies or bands hold more carriers at the same energy. Each band here holds one electron to a cell, since the two spins are counted apart.

| Carriers | k | Depth (eV) | Copies | Bands |
| --- | --- | --- | --- | --- |
| holes | (0.5, 0.5, 0.5) | 0.000 | 1 | 2 |
| holes | (0, 0.5, 0) | 0.086 | 3 | 2 |
| holes | (0, 0, 0) | 0.112 | 1 | 2 |
| holes | (0, 0, 0.5) | 0.117 | 1 | 2 |
| electrons | (0, 0.5, 0.5) | 0.000 | 3 | 2 |
| electrons | (0, 0, 0.5) | 0.066 | 1 | 2 |

The highest valence band is 0.07 eV wide among the calculated points, and the lowest conduction band 0.10 eV.

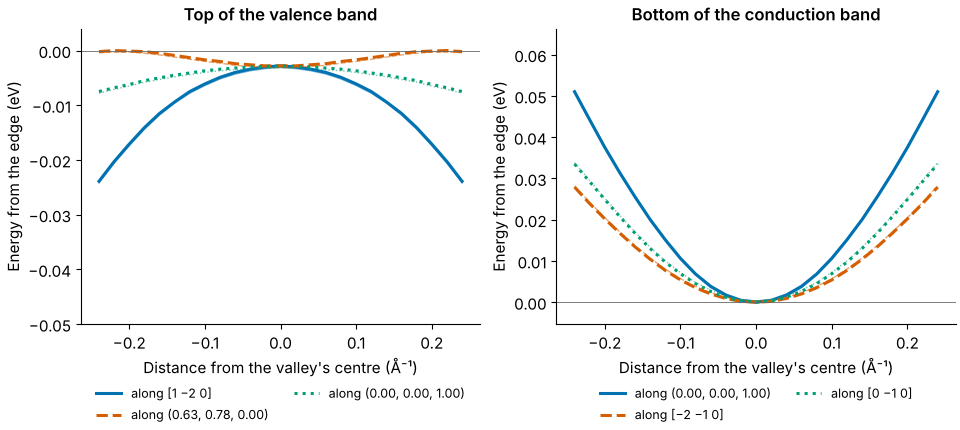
The interpolated bands of CrGaS3O12 (F1) near each edge, in r²SCAN+U, along the three principal axes of that side's conductivity. Thick lines are the band at the edge, and thin ones any of the next three that come into view. The two panels have their own scales.

The band at the holes' edge, in eV from that edge, through k = (0.5, 0.5, 0.5):

| Distance (Å⁻¹) | Along [1 −2 0] | Along (0.63, 0.78, 0.00) | Along (0.00, 0.00, 1.00) |
| --- | --- | --- | --- |
| −0.24 | −0.0239 | −0.0002 | −0.0075 |
| −0.22 | −0.0203 | 0.0000 | −0.0068 |
| −0.20 | −0.0171 | −0.0001 | −0.0062 |
| −0.18 | −0.0141 | −0.0002 | −0.0055 |
| −0.16 | −0.0115 | −0.0005 | −0.0050 |
| −0.14 | −0.0094 | −0.0009 | −0.0045 |
| −0.12 | −0.0075 | −0.0013 | −0.0041 |
| −0.10 | −0.0061 | −0.0017 | −0.0037 |
| −0.08 | −0.0049 | −0.0020 | −0.0034 |
| −0.06 | −0.0040 | −0.0024 | −0.0032 |
| −0.04 | −0.0034 | −0.0026 | −0.0030 |
| −0.02 | −0.0030 | −0.0028 | −0.0029 |
| 0.00 | −0.0028 | −0.0028 | −0.0028 |
| 0.02 | −0.0030 | −0.0028 | −0.0029 |
| 0.04 | −0.0034 | −0.0026 | −0.0030 |
| 0.06 | −0.0040 | −0.0024 | −0.0032 |
| 0.08 | −0.0049 | −0.0020 | −0.0034 |
| 0.10 | −0.0061 | −0.0017 | −0.0037 |
| 0.12 | −0.0075 | −0.0013 | −0.0041 |
| 0.14 | −0.0094 | −0.0009 | −0.0045 |
| 0.16 | −0.0115 | −0.0005 | −0.0050 |
| 0.18 | −0.0141 | −0.0002 | −0.0055 |
| 0.20 | −0.0171 | −0.0001 | −0.0062 |
| 0.22 | −0.0203 | 0.0000 | −0.0068 |
| 0.24 | −0.0239 | −0.0002 | −0.0075 |

Its rise is its mean move away from the gap at ±0.04 Å⁻¹, and a parabola has m/mₑ = 3.81 eV Å² × k² over that rise. These masses are the fitted series' at this one point, and the next section's average over all the warm carriers.

| Along | Rise (meV) | Mass (mₑ) |
| --- | --- | --- |
| [1 −2 0] | 0.60 | 10 |
| (0.63, 0.78, 0.00) | −0.20 | flat |
| (0.00, 0.00, 1.00) | 0.20 | flat |

The band at the electrons' edge, in eV from that edge, through k = (0, 0.5, 0.5):

| Distance (Å⁻¹) | Along (0.00, 0.00, 1.00) | Along [−2 −1 0] | Along [0 −1 0] |
| --- | --- | --- | --- |
| −0.24 | 0.0510 | 0.0279 | 0.0335 |
| −0.22 | 0.0442 | 0.0239 | 0.0292 |
| −0.20 | 0.0375 | 0.0202 | 0.0249 |
| −0.18 | 0.0313 | 0.0167 | 0.0207 |
| −0.16 | 0.0255 | 0.0134 | 0.0167 |
| −0.14 | 0.0200 | 0.0104 | 0.0130 |
| −0.12 | 0.0151 | 0.0077 | 0.0097 |
| −0.10 | 0.0106 | 0.0054 | 0.0069 |
| −0.08 | 0.0068 | 0.0035 | 0.0045 |
| −0.06 | 0.0038 | 0.0020 | 0.0026 |
| −0.04 | 0.0017 | 0.0009 | 0.0012 |
| −0.02 | 0.0004 | 0.0002 | 0.0003 |
| 0.00 | 0.0000 | 0.0000 | 0.0000 |
| 0.02 | 0.0004 | 0.0002 | 0.0003 |
| 0.04 | 0.0017 | 0.0009 | 0.0012 |
| 0.06 | 0.0038 | 0.0020 | 0.0026 |
| 0.08 | 0.0068 | 0.0035 | 0.0045 |
| 0.10 | 0.0106 | 0.0054 | 0.0069 |
| 0.12 | 0.0151 | 0.0077 | 0.0097 |
| 0.14 | 0.0200 | 0.0104 | 0.0130 |
| 0.16 | 0.0255 | 0.0134 | 0.0167 |
| 0.18 | 0.0313 | 0.0167 | 0.0207 |
| 0.20 | 0.0375 | 0.0202 | 0.0249 |
| 0.22 | 0.0442 | 0.0239 | 0.0292 |
| 0.24 | 0.0510 | 0.0279 | 0.0335 |

Its rises and masses are found in the same way.

| Along | Rise (meV) | Mass (mₑ) |
| --- | --- | --- |
| (0.00, 0.00, 1.00) | 1.70 | 3.6 |
| [−2 −1 0] | 0.90 | 6.8 |
| [0 −1 0] | 1.20 | 5.1 |

### Effective masses

The mass that counts for conduction averages over every valley and band that the carriers occupy. With one time τ between collisions, σ = ne²τ/m, so the calculated σ/τ and n give the tensor 1/m without any knowledge of τ.

For holes at 300 K, BoltzTraP2 returned these densities and conductivities, with σ/τ in 10¹⁶ S/(m s):

| Fermi level into the band (eV) | Holes per cm³ | xx | xy | xz | yy | yz | zz |
| --- | --- | --- | --- | --- | --- | --- | --- |
| −0.320 | 1.26×10¹⁶ | 0.0009 | 0.0000 | 0.0000 | 0.0009 | 0.0000 | 0.0001 |
| −0.300 | 2.74×10¹⁶ | 0.0020 | 0.0000 | 0.0000 | 0.0020 | 0.0000 | 0.0003 |
| −0.280 | 5.94×10¹⁶ | 0.0043 | 0.0000 | 0.0000 | 0.0043 | 0.0000 | 0.0006 |
| −0.260 | 1.29×10¹⁷ | 0.0094 | 0.0000 | 0.0000 | 0.0094 | 0.0000 | 0.0013 |
| −0.240 | 2.79×10¹⁷ | 0.0203 | 0.0000 | 0.0000 | 0.0203 | 0.0000 | 0.0027 |
| −0.220 | 6.05×10¹⁷ | 0.0440 | 0.0000 | 0.0000 | 0.0440 | 0.0000 | 0.0059 |
| −0.200 | 1.31×10¹⁸ | 0.0953 | 0.0000 | 0.0000 | 0.0953 | 0.0000 | 0.0129 |
| −0.180 | 2.84×10¹⁸ | 0.2065 | 0.0000 | 0.0000 | 0.2065 | 0.0000 | 0.0278 |
| −0.160 | 6.16×10¹⁸ | 0.4472 | 0.0000 | 0.0000 | 0.4472 | 0.0000 | 0.0603 |
| −0.140 | 1.33×10¹⁹ | 0.9672 | 0.0000 | 0.0000 | 0.9672 | 0.0000 | 0.1304 |
| −0.120 | 2.88×10¹⁹ | 2.0866 | 0.0000 | 0.0000 | 2.0865 | 0.0000 | 0.2812 |
| −0.100 | 6.19×10¹⁹ | 4.4768 | 0.0000 | 0.0000 | 4.4768 | 0.0000 | 0.6032 |

Between those rows, the 1.0×10¹⁷ holes per cm³ of a net doping of 10¹⁷ have this σ/τ, in the same unit:

```
    0.007268     0.000000     0.000000
    0.000000     0.007268     0.000000
    0.000000     0.000000     0.000980
```

Dividing by ne²/mₑ = 0.2818, also in that unit, gives 1/m in 1/mₑ:

```
    0.02579     0.00000     0.00000
    0.00000     0.02579     0.00000
    0.00000     0.00000     0.00348
```

Its principal masses are over 30 along [−1 1 0], over 30 along [−1 −1 0] and over 30 along (0.00, 0.00, 1.00). The conductivity mass of grains side by side is their harmonic mean, 54.5 mₑ, which says only that the band is flat and its carriers are localised. The Fermi level lies 0.267 eV from the edge, inside the gap, where one parabolic band of free electrons would hold 8.35×10¹⁴ per cm³. The density-of-states mass is therefore (1.00×10¹⁷/8.35×10¹⁴)^(2/3) = 24.3 mₑ.

With four different tenths of the k-points left out of the fit, though never the two at the edges, the conductivity mass is 54.50, 54.47, 54.49 and 54.53. Its largest change, 0.049 mₑ, is taken as the error from the sampling.

For electrons at 300 K, BoltzTraP2 returned these densities and conductivities, with σ/τ in 10¹⁶ S/(m s):

| Fermi level into the band (eV) | Electrons per cm³ | xx | xy | xz | yy | yz | zz |
| --- | --- | --- | --- | --- | --- | --- | --- |
| −0.300 | 1.17×10¹⁶ | 0.0016 | 0.0000 | 0.0000 | 0.0016 | 0.0000 | 0.0027 |
| −0.280 | 2.55×10¹⁶ | 0.0035 | 0.0000 | 0.0000 | 0.0035 | 0.0000 | 0.0059 |
| −0.260 | 5.52×10¹⁶ | 0.0076 | 0.0000 | 0.0000 | 0.0076 | 0.0000 | 0.0127 |
| −0.240 | 1.20×10¹⁷ | 0.0164 | 0.0000 | 0.0000 | 0.0164 | 0.0000 | 0.0276 |
| −0.220 | 2.59×10¹⁷ | 0.0355 | 0.0000 | 0.0000 | 0.0355 | 0.0000 | 0.0598 |
| −0.200 | 5.62×10¹⁷ | 0.0769 | 0.0000 | 0.0000 | 0.0769 | 0.0000 | 0.1296 |
| −0.180 | 1.22×10¹⁸ | 0.1666 | 0.0000 | 0.0000 | 0.1666 | 0.0000 | 0.2808 |
| −0.160 | 2.64×10¹⁸ | 0.3609 | 0.0000 | 0.0000 | 0.3609 | 0.0000 | 0.6083 |
| −0.140 | 5.71×10¹⁸ | 0.7812 | 0.0000 | 0.0000 | 0.7812 | 0.0000 | 1.3167 |
| −0.120 | 1.24×10¹⁹ | 1.6879 | 0.0000 | 0.0000 | 1.6879 | 0.0000 | 2.8453 |
| −0.100 | 2.67×10¹⁹ | 3.6332 | 0.0000 | 0.0001 | 3.6332 | −0.0001 | 6.1260 |
| −0.080 | 5.74×10¹⁹ | 7.7580 | 0.0001 | 0.0001 | 7.7579 | −0.0001 | 13.0887 |

Between those rows, the 1.0×10¹⁷ electrons per cm³ of a net doping of 10¹⁷ have this σ/τ, in the same unit:

```
    0.013688     0.000000     0.000000
    0.000000     0.013688     0.000000
    0.000000     0.000000     0.023068
```

Dividing by ne²/mₑ = 0.2818, also in that unit, gives 1/m in 1/mₑ:

```
    0.04858     0.00000     0.00000
    0.00000     0.04857     0.00000
    0.00000     0.00000     0.08186
```

Its principal masses are 12 along (0.00, 0.00, 1.00), 21 along [−2 −1 0] and 21 along [0 −1 0]. The conductivity mass of grains side by side is their harmonic mean, 16.8 mₑ. The Fermi level lies 0.245 eV from the edge, inside the gap, where one parabolic band of free electrons would hold 1.95×10¹⁵ per cm³. The density-of-states mass is therefore (1.00×10¹⁷/1.95×10¹⁵)^(2/3) = 13.8 mₑ.

With four different tenths of the k-points left out of the fit, though never the two at the edges, the conductivity mass is 16.76, 16.80, 16.74 and 16.77. Its largest change, 0.044 mₑ, is taken as the error from the sampling. BoltzTraP2's four fits and sums, for both carriers, took 73 s on 4 CPUs (AMD EPYC).

Hotter carriers reach further from the edge, where a band is no longer a parabola and other valleys begin:

| Carriers | T (K) | Lightest | Middle | Heaviest | Conductivity mass | Density-of-states mass |
| --- | --- | --- | --- | --- | --- | --- |
| holes | 300 | over 30 | over 30 | over 30 | over 30 | 24.3 |
| holes | 600 | over 30 | over 30 | over 30 | over 30 | 15.7 |
| holes | 900 | over 30 | over 30 | over 30 | over 30 | 12.6 |
| electrons | 300 | 12.2 | 20.6 | 20.6 | 16.8 | 13.8 |
| electrons | 600 | 25.7 | over 30 | over 30 | over 30 | 12.3 |
| electrons | 900 | over 30 | over 30 | over 30 | over 30 | 10.4 |

### Polarons

A carrier in a polar crystal polarises the ions round it, and drags that cloud along. The coupling comes from the gap between the electronic permittivity ε∞ and the static one ε₀, which were calculated with the infrared response:

```
    2.770     0.000     0.000
    0.000     2.770     0.000
    0.000     0.000     2.736
```

```
    6.221     0.000     0.000
    0.000     6.221     0.000
    0.000     0.000     6.342
```

For long waves along x, y and z the longitudinal modes are the zeros of ε(ω), and each contributes a part of 1/ε∞ − 1/ε₀, here divided by three for the mean over the directions. The strongest are:

| Wave along | Energy (meV) | Frequency (THz) | Part of 1/ε∞ − 1/ε₀ |
| --- | --- | --- | --- |
| x | 157.4 | 38.07 | 0.0272 |
| y | 157.4 | 38.07 | 0.0272 |
| z | 49.3 | 11.91 | 0.0216 |
| y | 50.8 | 12.28 | 0.0175 |
| x | 50.8 | 12.28 | 0.0175 |
| z | 161.9 | 39.14 | 0.0152 |
| z | 152.8 | 36.95 | 0.0079 |
| x | 24.5 | 5.92 | 0.0062 |
| y | 24.5 | 5.92 | 0.0062 |
| z | 154.0 | 37.25 | 0.0048 |
| z | 63.7 | 15.41 | 0.0047 |
| z | 26.4 | 6.39 | 0.0044 |
| y | 36.0 | 8.70 | 0.0031 |
| x | 36.0 | 8.70 | 0.0031 |
| x | 59.8 | 14.45 | 0.0030 |
| y | 59.8 | 14.45 | 0.0030 |
| z | 31.5 | 7.61 | 0.0028 |
| z | 83.3 | 20.14 | 0.0028 |
| y | 54.5 | 13.17 | 0.0022 |
| x | 54.5 | 13.17 | 0.0022 |
| z | 20.0 | 4.84 | 0.0018 |
| x | 77.8 | 18.81 | 0.0017 |
| y | 77.8 | 18.81 | 0.0017 |
| y | 85.3 | 20.62 | 0.0014 |
| x | 85.3 | 20.62 | 0.0014 |
| x | 73.4 | 17.74 | 0.0011 |
| y | 73.4 | 17.74 | 0.0011 |

All of them add up to 0.2028. They are replaced by the one phonon that a slow carrier would absorb as often, which is 57.5 meV at 300 K.

The holes have a mass over 30, so they are localised already, and the models of a polaron and a hydrogen-like dopant don't apply to them.

For electrons, with their conductivity mass at 300 K, Fröhlich's coupling is α = (1/ε∞ − 1/ε₀) √(m Ry/ħω) = 0.2028 × √(16.8 × 13.606/0.0575) = 12.78. Feynman's model ties the carrier by a spring to a second particle that stands for the cloud, and chooses its two frequencies v and w, in units of ω, to make the energy least. At 0 K they are 21.36 and 1.11, which binds the polaron by 1160 meV. At 300 K the free energy is least for 23.94 and 1.28. The length √(ħ/mω) is 2.8 Å, so the radius is 2.8 × √(3v/(2(v² − w²))) = 0.71 Å. That is under 5 Å, no more than a few bonds, so the continuum fails: its binding isn't to be believed, and its mass and mobility aren't given. Such a carrier is likely to trap itself on one site and move by hopping.

| Carriers | T (K) | Phonon (meV) | α | v | w | Radius (Å) |
| --- | --- | --- | --- | --- | --- | --- |
| electrons | 300 | 57.5 | 12.78 | 23.94 | 1.28 | 0.71 |
| electrons | 600 | 65.4 | 11.97 | 22.66 | 2.00 | 0.68 |
| electrons | 900 | 67.8 | 11.76 | 23.66 | 3.19 | 0.66 |

The model takes one round, parabolic band, with its mass at 300 K in every row, and one phonon, and leaves out the short-range pull of the lattice, which can trap a carrier even where the radius is large.

### The undoped crystal, and its dopants

A band holds carriers as N = 2(m kT/2πħ²)^(3/2) levels at its edge would, with m the density-of-states mass above. Heat then excites nᵢ = √(N_c N_v) exp(−E_g/2kT) of each kind. The gap is 4.340 eV, as these bands have it, and is kept at its value for atoms at rest.

| T (K) | N_c (per cm³) | N_v (per cm³) | E_g/2kT | nᵢ (per cm³) | Fermi level above the valence top (eV) |
| --- | --- | --- | --- | --- | --- |
| 300 | 1.29×10²¹ | 3.00×10²¹ | 83.94 | 6.92×10⁻¹⁶ | 2.181 |
| 600 | 3.07×10²¹ | 4.42×10²¹ | 41.97 | 2190 | 2.179 |
| 900 | 4.38×10²¹ | 5.80×10²¹ | 27.98 | 3.56×10⁹ | 2.181 |

A singly charged donor that kept the band's shape would hold one of its electrons as a hydrogen atom does. With the mean static permittivity of 6.262, it is bound by 13.606 eV × 16.8/6.262² = 5820 meV, at a radius of 0.529 Å × 6.262/16.8 = 0.20 Å. That is under 5 Å, too small for this picture, so the real level depends on the dopant and is likely to be deep.

### Limits

A mass's error bar is its largest change when a tenth of the k-points is left out of the fit. That covers the sampling alone, and not the functional or the model. Two of the electrons' bands meet within 0.1 eV of the edge. The series rounds such a crossing, which can move the mass by more than its error bar. Any open shell's filling is the one in which the run settled, and wasn't compared with others. No Boltzmann mobility is given. Moments that heat has disordered would scatter the carriers and change their bands, which this calculation leaves out. Whether the crystal can be doped is a question for its defects.
